# The vibrations of TiRe6Si2O18

The nominal charges in TiRe6Si2O18 are Ti +4, Re +4, Si +4 and O -2. These are the harmonic vibrations of its low states, in a learned interatomic potential.

## S1, at 0.0 meV/atom

Harmonic phonons, in a supercell of 108 atoms: the mean frequency is 14.12 THz and the highest 28.10 THz.
At the few wave vectors tested for instability, no mode lies below 0.3i THz.
The zero-point energy is 87.6 meV/atom. The vibrational free energy is 71.1 meV/atom at 300 K and -91.8 at 900 K, with entropies of 1.60 and 4.35 k per atom.

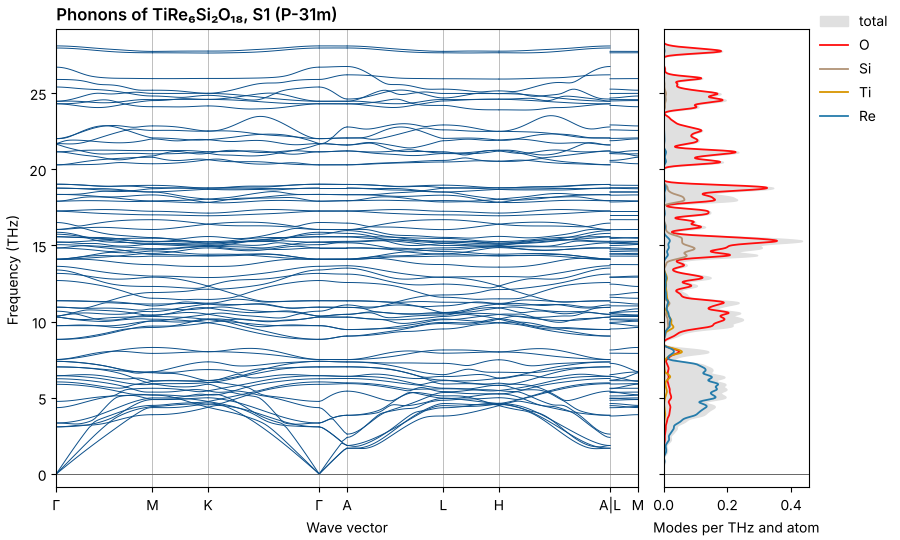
The phonon dispersion of S1, the lowest state, and its density of states by element, from finite displacements in a supercell of 864 atoms in the learned potential, with no splitting of longitudinal and transverse optical modes at Γ. No branch is imaginary. The top tenth of the frequency range, which ends near 28.1 THz, is 97% O by kinetic energy, and the lowest 15% of the modes are 83% Re.

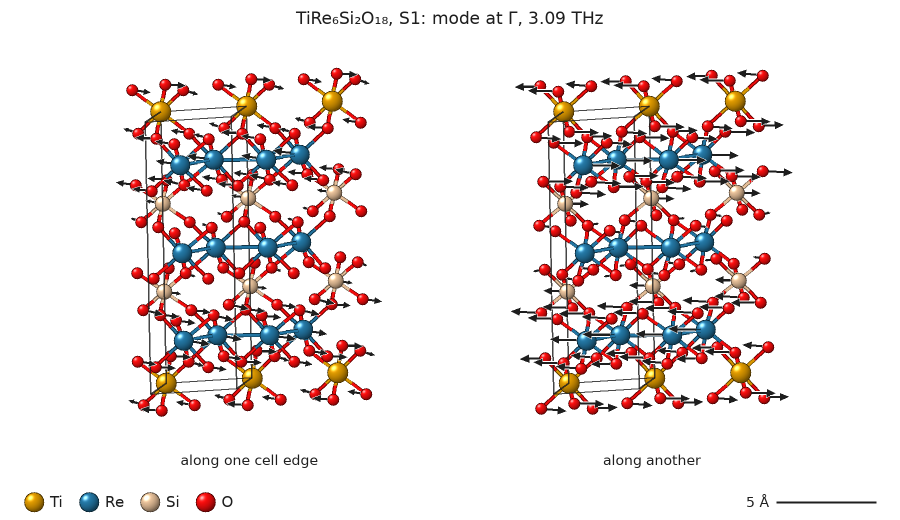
The lowest optical mode at Γ, in S1: 3.09 THz (103 cm⁻¹). By kinetic energy it is 83% Re and 15% O. The arrows give the atoms' displacements, much enlarged and seen along two edges of the cell. Those under 15% of the largest are left out.

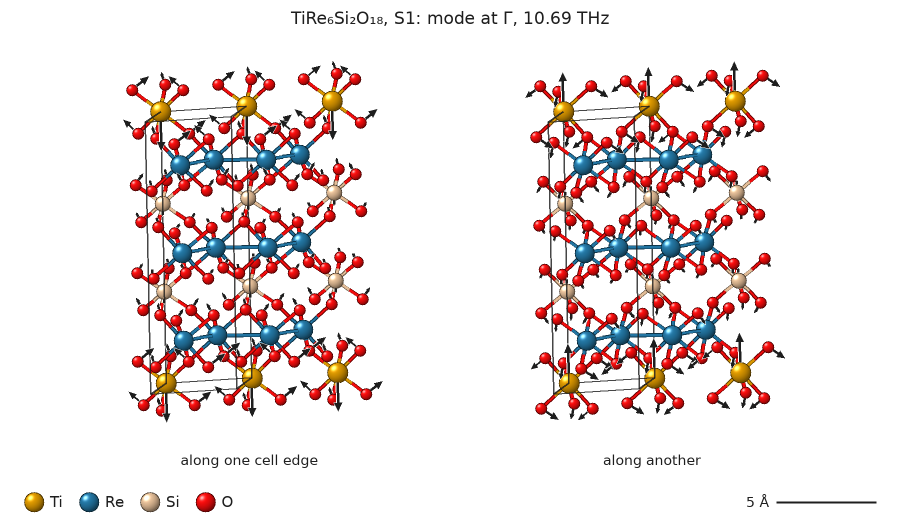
The mode at Γ in which Ti carries most of the motion, in S1: 10.69 THz (356 cm⁻¹). By kinetic energy it is 53% Ti and 44% O. The arrows give the atoms' displacements, much enlarged and seen along two edges of the cell. Those under 15% of the largest are left out.

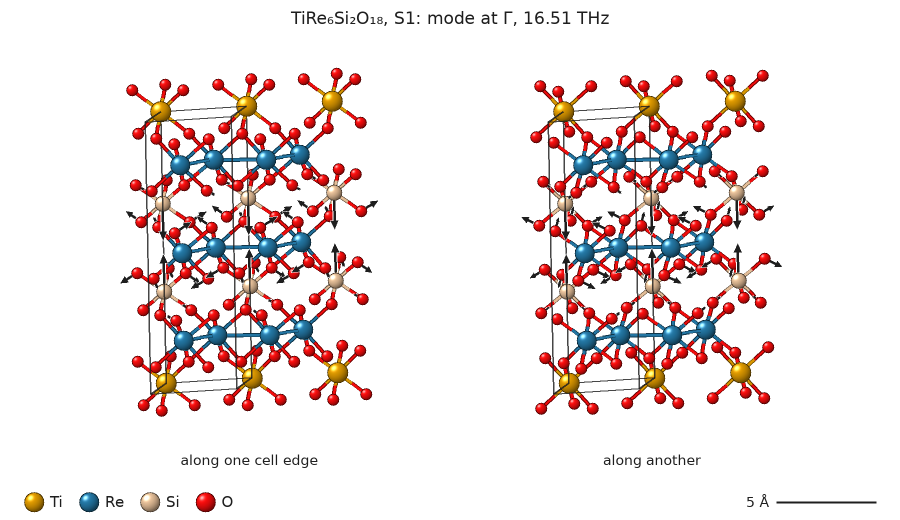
The mode at Γ in which Si carries most of the motion, in S1: 16.51 THz (551 cm⁻¹). By kinetic energy it is 66% Si and 33% O. The arrows give the atoms' displacements, much enlarged and seen along two edges of the cell. Those under 15% of the largest are left out.

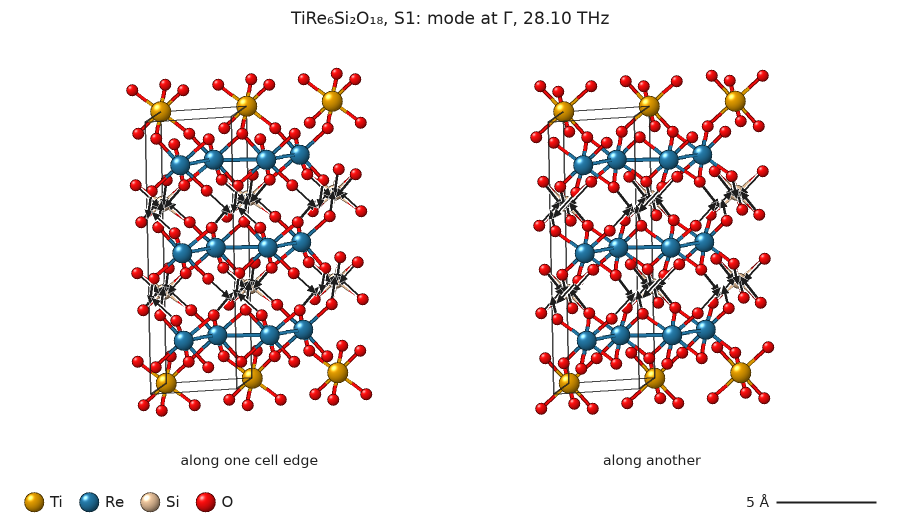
The highest mode at Γ, in S1: 28.10 THz (937 cm⁻¹). By kinetic energy it is 99% O. The arrows give the atoms' displacements, much enlarged and seen along two edges of the cell. Those under 15% of the largest are left out.

## S8, at +17.4 meV/atom

Harmonic phonons, in a supercell of 162 atoms: the mean frequency is 14.19 THz and the highest 28.16 THz.
At the few wave vectors tested for instability, no mode lies below 0.3i THz.
The zero-point energy is 88.0 meV/atom. The vibrational free energy is 71.7 meV/atom at 300 K and -90.3 at 900 K, with entropies of 1.59 and 4.34 k per atom.

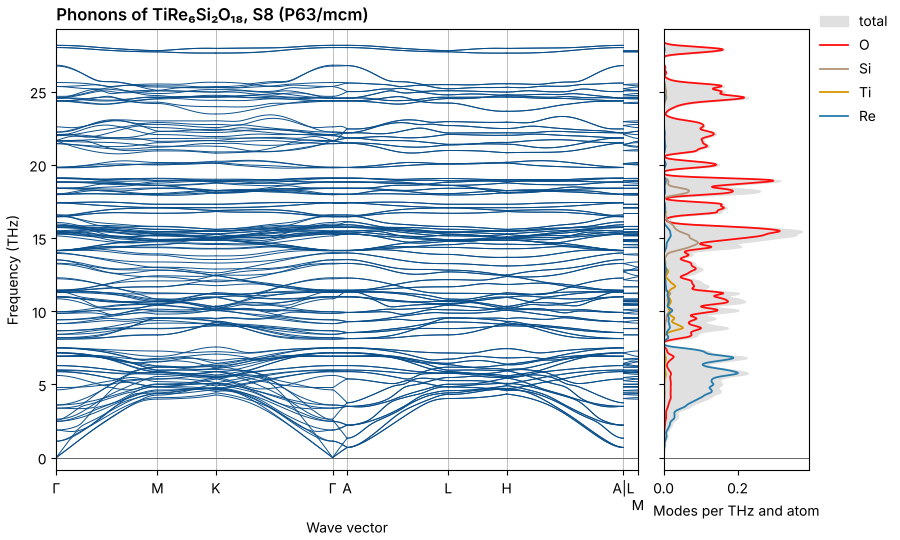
The phonon dispersion of S8, at +17.4 meV/atom, and its density of states by element, from finite displacements in a supercell of 864 atoms in the learned potential, with no splitting of longitudinal and transverse optical modes at Γ. No branch is imaginary. The top tenth of the frequency range, which ends near 28.2 THz, is 97% O by kinetic energy, and the lowest 15% of the modes are 84% Re.

## S10, at +18.0 meV/atom

Harmonic phonons, in a supercell of 162 atoms: the mean frequency is 14.19 THz and the highest 28.17 THz.
At the few wave vectors tested for instability, no mode lies below 0.3i THz.
The zero-point energy is 88.0 meV/atom. The vibrational free energy is 71.6 meV/atom at 300 K and -90.5 at 900 K, with entropies of 1.59 and 4.34 k per atom.

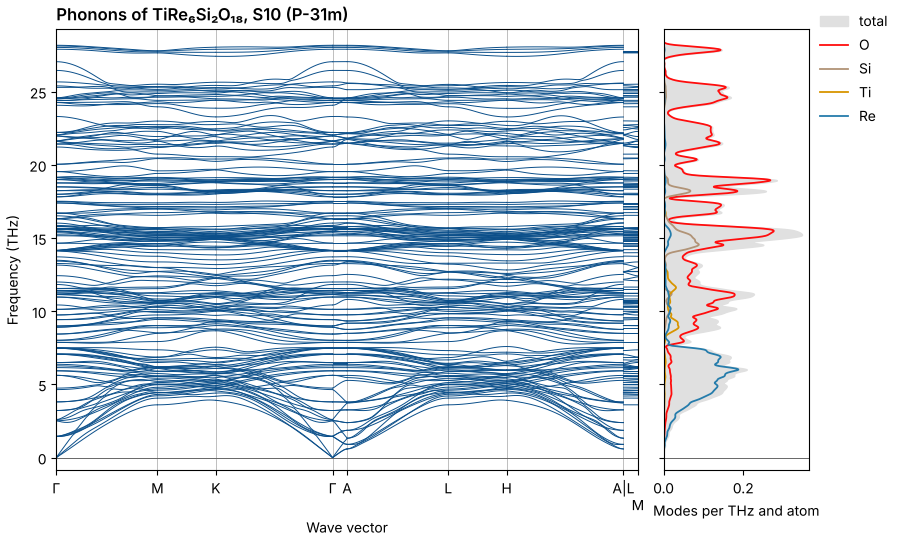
The phonon dispersion of S10, at +18.0 meV/atom, and its density of states by element, from finite displacements in a supercell of 864 atoms in the learned potential, with no splitting of longitudinal and transverse optical modes at Γ. No branch is imaginary. The top tenth of the frequency range, which ends near 28.2 THz, is 97% O by kinetic energy, and the lowest 15% of the modes are 84% Re.
